# Local structure and the atoms' vibrations: Zn4Cu5Si2, polymorph F1

Zn4Cu5Si2 is treated as an alloy, with no charges.

The phonons here are calculated in the learned interatomic potential that was used for the structure search.

Total scattering and X-ray absorption fine structure see distances between atoms, blurred by vibration. Neighbours tend to move together, so the blur is less than their separate motions would give. For two atoms joined by the unit vector d, the mean square relative displacement is σ² = d·U₁·d + d·U₂·d − 2⟨(d·u₁)(d·u₂)⟩, where U is an atom's own mean square displacement and the last term is summed over all the phonons with their phases.

Polymorph F1's values are those of ordering F1-1 (P2/m, 22 atoms) alone. It stands for 100% of the weight at 300 K, which is its own and that of any other orderings that weren't calculated and are assigned to it. It is periodic, so disorder among the sites isn't included.

## Polymorph F1

The phonons are the learned potential's, from a supercell of 2948 atoms and a mesh of 10×10×6 wave vectors. Distances are those of its static structure, with no thermal expansion.

### Near contacts

Each row is a set of contacts that symmetry makes equal, in the first shell of its two elements. Two elements are listed if their shortest distance is within 1.25 times the larger of their nearest-neighbour distances. A shell ends at the widest gap in their distances that begins within 1.35 times the shortest. σ² is in Å². The last column is the share of the two atoms' separate motion at 300 K that their moving together removes.

| Pair | Length (Å) | In the primitive cell | σ² at 20 K | σ² at 100 K | σ² at 200 K | σ² at 300 K | σ² at 450 K | σ² at 600 K | Correlation |
| --- | --- | --- | --- | --- | --- | --- | --- | --- | --- |
| Si–Cu | 2.393 | 4 | 0.0033 | 0.0036 | 0.0049 | 0.0065 | 0.0092 | 0.0120 | 62% |
| Si–Cu | 2.402 | 4 | 0.0032 | 0.0036 | 0.0048 | 0.0064 | 0.0091 | 0.0119 | 57% |
| Si–Cu | 2.471 | 4 | 0.0036 | 0.0043 | 0.0061 | 0.0084 | 0.0120 | 0.0158 | 45% |
| Si–Cu | 2.520 | 4 | 0.0039 | 0.0048 | 0.0072 | 0.0099 | 0.0143 | 0.0189 | 38% |
| Si–Cu | 2.530 | 4 | 0.0040 | 0.0051 | 0.0078 | 0.0108 | 0.0157 | 0.0207 | 34% |
| Si–Cu | 2.537 | 4 | 0.0041 | 0.0051 | 0.0078 | 0.0109 | 0.0158 | 0.0207 | 34% |
| Zn–Si | 2.536 | 2 | 0.0034 | 0.0041 | 0.0058 | 0.0080 | 0.0115 | 0.0150 | 46% |
| Zn–Si | 2.550 | 2 | 0.0036 | 0.0044 | 0.0064 | 0.0087 | 0.0126 | 0.0165 | 46% |
| Zn–Si | 2.559 | 2 | 0.0037 | 0.0045 | 0.0066 | 0.0092 | 0.0132 | 0.0174 | 49% |
| Zn–Si | 2.587 | 2 | 0.0040 | 0.0051 | 0.0078 | 0.0109 | 0.0158 | 0.0208 | 48% |
| Zn–Si | 2.731 | 2 | 0.0041 | 0.0053 | 0.0082 | 0.0115 | 0.0167 | 0.0220 | 20% |
| Zn–Si | 2.816 | 4 | 0.0048 | 0.0067 | 0.0108 | 0.0154 | 0.0226 | 0.0299 | 22% |
| Zn–Si | 2.828 | 4 | 0.0048 | 0.0070 | 0.0114 | 0.0164 | 0.0240 | 0.0317 | 22% |
| Zn–Si | 3.064 | 2 | 0.0049 | 0.0071 | 0.0117 | 0.0167 | 0.0246 | 0.0325 | 5% |
| Cu–Cu | 2.565 | 4 | 0.0030 | 0.0038 | 0.0060 | 0.0084 | 0.0123 | 0.0162 | 41% |
| Cu–Cu | 2.742 | 2 | 0.0039 | 0.0059 | 0.0100 | 0.0145 | 0.0214 | 0.0284 | 13% |
| Cu–Cu | 2.766 | 2 | 0.0043 | 0.0067 | 0.0116 | 0.0168 | 0.0249 | 0.0331 | 19% |
| Cu–Cu | 2.769 | 4 | 0.0044 | 0.0073 | 0.0129 | 0.0188 | 0.0278 | 0.0369 | 12% |
| Cu–Cu | 2.769 | 2 | 0.0042 | 0.0065 | 0.0113 | 0.0165 | 0.0244 | 0.0323 | 19% |
| Cu–Cu | 2.771 | 1 | 0.0047 | 0.0075 | 0.0132 | 0.0193 | 0.0287 | 0.0381 | 22% |
| Cu–Cu | 2.820 | 1 | 0.0049 | 0.0083 | 0.0148 | 0.0217 | 0.0322 | 0.0427 | 12% |
| Cu–Cu | 2.823 | 2 | 0.0044 | 0.0070 | 0.0123 | 0.0180 | 0.0266 | 0.0353 | 11% |
| Cu–Cu | 2.825 | 2 | 0.0045 | 0.0074 | 0.0130 | 0.0190 | 0.0282 | 0.0374 | 8% |
| Zn–Cu | 2.540 | 4 | 0.0031 | 0.0039 | 0.0062 | 0.0088 | 0.0128 | 0.0169 | 53% |
| Zn–Cu | 2.550 | 4 | 0.0031 | 0.0039 | 0.0062 | 0.0089 | 0.0129 | 0.0171 | 51% |
| Zn–Cu | 2.553 | 4 | 0.0031 | 0.0039 | 0.0063 | 0.0089 | 0.0130 | 0.0171 | 51% |
| Zn–Cu | 2.561 | 4 | 0.0031 | 0.0038 | 0.0060 | 0.0086 | 0.0125 | 0.0165 | 48% |
| Zn–Cu | 2.562 | 4 | 0.0031 | 0.0039 | 0.0062 | 0.0088 | 0.0129 | 0.0171 | 52% |
| Zn–Cu | 2.569 | 4 | 0.0032 | 0.0041 | 0.0065 | 0.0093 | 0.0136 | 0.0179 | 47% |
| Zn–Cu | 2.569 | 4 | 0.0032 | 0.0042 | 0.0067 | 0.0095 | 0.0139 | 0.0183 | 48% |
| Zn–Cu | 2.572 | 4 | 0.0032 | 0.0041 | 0.0066 | 0.0094 | 0.0138 | 0.0182 | 49% |
| Zn–Cu | 2.579 | 4 | 0.0033 | 0.0043 | 0.0070 | 0.0100 | 0.0147 | 0.0195 | 47% |
| Zn–Cu | 2.588 | 4 | 0.0032 | 0.0041 | 0.0065 | 0.0093 | 0.0136 | 0.0180 | 43% |
| Zn–Cu | 2.598 | 4 | 0.0032 | 0.0042 | 0.0067 | 0.0095 | 0.0139 | 0.0184 | 43% |
| Zn–Cu | 2.617 | 4 | 0.0036 | 0.0048 | 0.0080 | 0.0115 | 0.0169 | 0.0224 | 46% |
| Zn–Cu | 2.691 | 4 | 0.0042 | 0.0063 | 0.0108 | 0.0157 | 0.0232 | 0.0307 | 41% |
| Zn–Cu | 2.731 | 4 | 0.0045 | 0.0070 | 0.0122 | 0.0177 | 0.0262 | 0.0348 | 34% |
| Zn–Zn | 2.628 | 1 | 0.0031 | 0.0040 | 0.0064 | 0.0091 | 0.0133 | 0.0176 | 42% |
| Zn–Zn | 2.639 | 1 | 0.0032 | 0.0042 | 0.0068 | 0.0097 | 0.0143 | 0.0189 | 42% |
| Zn–Zn | 2.796 | 4 | 0.0037 | 0.0054 | 0.0092 | 0.0133 | 0.0197 | 0.0261 | 23% |
| Zn–Zn | 2.934 | 1 | 0.0049 | 0.0083 | 0.0149 | 0.0218 | 0.0323 | 0.0430 | 24% |
| Zn–Zn | 2.995 | 2 | 0.0048 | 0.0086 | 0.0156 | 0.0228 | 0.0339 | 0.0451 | 1% |

Where a shell is narrow, a measurement sees its thermal σ² and the static variance of its lengths added together. By kind, and split at any gap of over 0.2 Å, these are:

| Pair | Contacts in the primitive cell | Mean length (Å) | Static variance (Å²) | Thermal σ² at 20 K (Å²) | At 300 K | Range of lengths (Å) | Range of σ² at 300 K |
| --- | --- | --- | --- | --- | --- | --- | --- |
| Si–Cu | 24 | 2.475 | 0.0035 | 0.0037 | 0.0088 | 2.393 to 2.537 | 0.0064 to 0.0109 |
| Zn–Si from 2.54 Å | 18 | 2.695 | 0.0158 | 0.0042 | 0.0124 | 2.536 to 2.828 | 0.0080 to 0.0164 |
| Zn–Si from 3.06 Å | 2 | 3.064 | 0.0000 | 0.0049 | 0.0167 | 3.064 to 3.064 | 0.0167 to 0.0167 |
| Cu–Cu | 20 | 2.739 | 0.0082 | 0.0041 | 0.0160 | 2.565 to 2.825 | 0.0084 to 0.0217 |
| Zn–Cu | 56 | 2.591 | 0.0028 | 0.0034 | 0.0104 | 2.540 to 2.731 | 0.0086 to 0.0177 |
| Zn–Zn | 9 | 2.819 | 0.0162 | 0.0039 | 0.0155 | 2.628 to 2.995 | 0.0091 to 0.0228 |

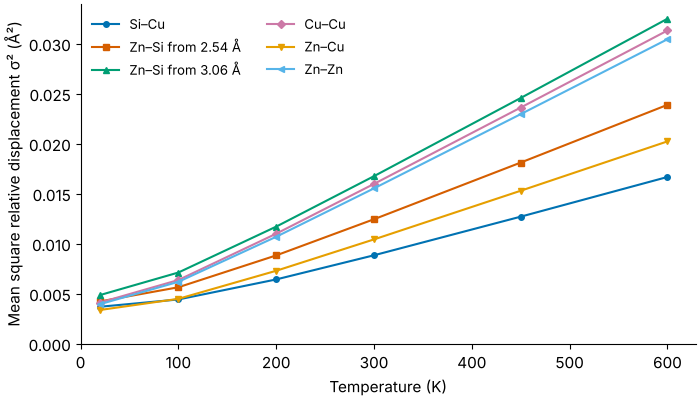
The mean σ² of each kind of near contact in F1. A stiff bond has a small value that rises slowly.

### Pair distribution

Every pair within 13.5 Å adds a Gaussian of variance σ² at its distance. With ρᵢⱼ(r) the pairs of two elements per Å and per atom, each counted from both of its atoms, ρ the atoms per Å³ and w an element's weight, G(r) = Σ wᵢ·wⱼ·ρᵢⱼ(r)/(⟨w⟩²·r) − 4πr·ρ. Here ρ = 1/12.950. For X-rays w is taken as the atomic number, and for neutrons it is the natural element's scattering length in pymatgen's table. At 300 K, in 1/Å²:

| r (Å) | X-rays | neutrons |
| --- | --- | --- |
| 1.20 | −1.16 | −1.16 |
| 1.30 | −1.26 | −1.26 |
| 1.40 | −1.36 | −1.36 |
| 1.50 | −1.46 | −1.46 |
| 1.60 | −1.55 | −1.55 |
| 1.70 | −1.65 | −1.65 |
| 1.80 | −1.75 | −1.75 |
| 1.90 | −1.84 | −1.84 |
| 2.00 | −1.94 | −1.94 |
| 2.10 | −2.04 | −2.04 |
| 2.20 | −2.07 | −2.05 |
| 2.30 | −1.40 | −1.18 |
| 2.40 | 1.74 | 2.19 |
| 2.50 | 7.87 | 7.91 |
| 2.60 | 9.82 | 9.43 |
| 2.70 | 5.27 | 5.07 |
| 2.80 | 1.91 | 1.94 |
| 2.90 | −0.08 | −0.04 |
| 3.00 | −1.51 | −1.51 |
| 3.10 | −2.12 | −2.14 |
| 3.20 | −2.24 | −2.27 |
| 3.30 | −2.18 | −2.28 |
| 3.40 | −2.10 | −2.27 |
| 3.50 | −2.08 | −2.31 |
| 3.60 | −2.08 | −2.30 |
| 3.70 | −1.85 | −1.93 |
| 3.80 | −1.38 | −1.25 |
| 3.90 | −1.15 | −0.86 |
| 4.00 | −1.20 | −0.90 |
| 4.10 | −0.81 | −0.61 |
| 4.20 | 0.15 | 0.24 |
| 4.30 | 0.86 | 0.74 |
| 4.40 | 1.06 | 0.84 |
| 4.50 | 1.82 | 1.66 |
| 4.60 | 3.67 | 3.53 |
| 4.70 | 4.78 | 4.66 |
| 4.80 | 3.60 | 3.60 |
| 4.90 | 1.71 | 1.84 |
| 5.00 | 0.87 | 1.06 |
| 5.10 | 0.23 | 0.40 |
| 5.20 | −1.16 | −1.13 |
| 5.30 | −2.54 | −2.69 |
| 5.40 | −3.22 | −3.42 |
| 5.50 | −3.30 | −3.46 |
| 5.60 | −3.29 | −3.41 |
| 5.70 | −3.21 | −3.29 |
| 5.80 | −2.42 | −2.47 |
| 5.90 | −1.02 | −1.06 |
| 6.00 | 0.31 | 0.31 |
| 6.10 | 1.46 | 1.58 |
| 6.20 | 2.43 | 2.66 |
| 6.30 | 2.86 | 3.15 |
| 6.40 | 2.81 | 3.10 |
| 6.50 | 2.29 | 2.50 |
| 6.60 | 0.99 | 1.07 |
| 6.70 | −0.25 | −0.31 |
| 6.80 | −0.03 | −0.17 |
| 6.90 | 1.08 | 1.05 |
| 7.00 | 1.26 | 1.41 |
| 7.10 | 0.34 | 0.51 |
| 7.20 | −0.33 | −0.26 |
| 7.30 | −0.60 | −0.62 |
| 7.40 | −1.01 | −1.07 |
| 7.50 | −1.39 | −1.44 |
| 7.60 | −1.76 | −1.82 |
| 7.70 | −2.51 | −2.60 |
| 7.80 | −3.38 | −3.57 |
| 7.90 | −3.64 | −3.94 |
| 8.00 | −2.83 | −3.14 |

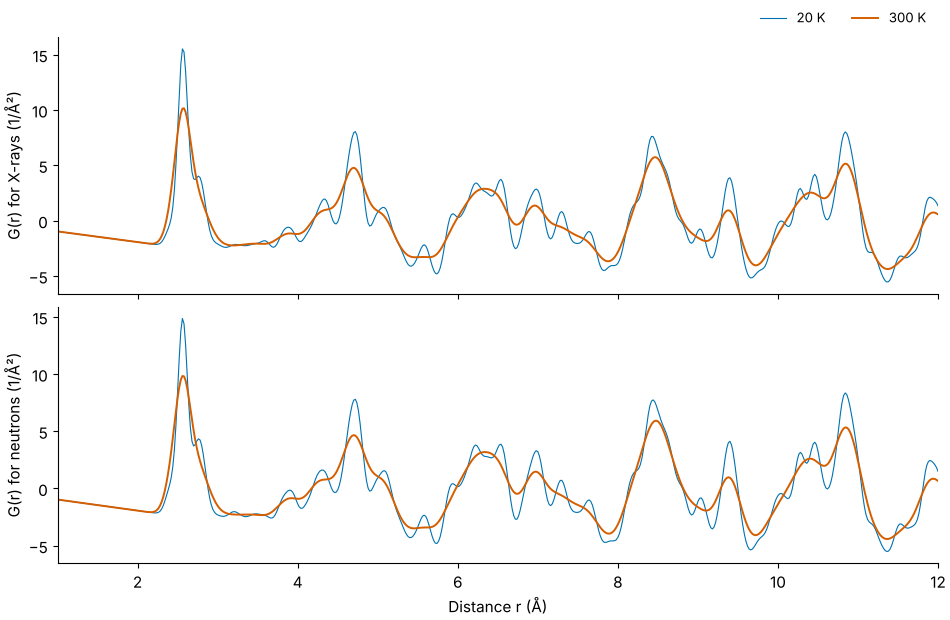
The reduced pair distribution function of F1 at 20 and 300 K, weighted for X-rays and for neutrons. The peaks' widths come from harmonic vibration alone, with no instrument's blur.

### Kinetic energies and isotopes

An atom's kinetic energy K is half of its share of every mode's energy, and its mean force constant is its mass times its mean square angular frequency. K exceeds the classical 3kT/2 by an amount that, when hot, goes as the force constant over the mass, so among one element's sites the stiffest draws the heavy isotopes most. Modes too soft to count elsewhere are given their classical energy here. For a nominal isotope one unit heavier than the element's mean mass m, whether or not it has one, ln β = (K/kT − 3/2)/(m + 1), to first order in the mass. For the first site below at 300 K that is (44.363/25.852 − 1.5)/(28.09 + 1) = 7.43×10⁻³. Between two phases at equilibrium the difference of their 1000 ln β is the vibrational part of the fractionation, per thousand. In the heaviest elements the nucleus's size matters more.

| Element | Atoms | Nearest neighbour (Å) | K at 20 K (meV) | K at 300 K | K at 600 K | Force constant (N/m) | 1000 ln β at 300 K | At 600 K |
| --- | --- | --- | --- | --- | --- | --- | --- | --- |
| Si | 2 | 2.402 | 25.150 | 44.363 | 80.418 | 129 | 7.43 | 1.90 |
| Si | 2 | 2.393 | 24.977 | 44.306 | 80.387 | 127 | 7.35 | 1.88 |
| Cu | 4 | 2.393 | 13.427 | 40.572 | 78.464 | 92 | 1.08 | 0.27 |
| Cu | 2 | 2.530 | 12.930 | 40.399 | 78.375 | 83 | 0.97 | 0.25 |
| Cu | 4 | 2.471 | 13.302 | 40.470 | 78.411 | 86 | 1.01 | 0.26 |
| Zn | 2 | 2.536 | 12.449 | 40.359 | 78.356 | 83 | 0.92 | 0.23 |
| Zn | 2 | 2.553 | 12.390 | 40.335 | 78.343 | 82 | 0.91 | 0.23 |
| Zn | 2 | 2.550 | 14.479 | 40.740 | 78.547 | 103 | 1.14 | 0.29 |
| Zn | 2 | 2.562 | 13.922 | 40.590 | 78.470 | 95 | 1.06 | 0.27 |

## Limits

As a test, six supercells were drawn from the harmonic phonons' own distribution of displacements, with zero-point motion. This is the rms force that the harmonic constants miss in them, as a share of the whole, at the first of 100, 300 and 600 K where it passes 40%. The test's supercell is smaller than the phonons', and has harmonic constants of its own. A large share need not shift an element's mean frequency much.

| T (K) | All atoms of F1 | Si | Cu | Zn |
| --- | --- | --- | --- | --- |
| 600 | 42% | 38% | 43% | 43% |

The motion is harmonic, so the peaks are symmetric. These values have no error bar of their own. In F1 42% of the rms force at 600 K isn't harmonic, so its values at that temperature and above are rough.
